# Charges and bonding: Zn4Cu5Si2, polymorph F1

Zn4Cu5Si2 is treated as an alloy, with no charges.

Values are for ordering F1-1 (P2/m) alone. It stands for 100% of this polymorph's weight at 300 K, which includes any orderings that have no DFT of their own.

Bader's analysis divides space at the surfaces across which the electron density has no gradient, so that each nucleus has a basin. The basins were found in the density of all electrons, rebuilt from the projector-augmented waves, with the weights of Yu and Trinkle in critic2. The smooth valence density was then added up in them, since a grid can't resolve the cusps at the nuclei.

The cell has 22 atoms, and these vectors in Å, which fix the axes x, y and z and all fractional coordinates: a₁ = (0.0000, -5.5854, 0.0000); a₂ = (-5.8369, 0.0000, -0.0064); a₃ = (0.0129, 0.0000, -8.5463). The density is that of r²SCAN+rVV10 in VASP at 600 eV, on a 6×6×4 mesh of k-points, and is tabulated on a grid of 96×100×144 points.

```
       N       E                     dE             d eps       ncg     rms          rms(c)
DAV:   1    -0.214128026993E+03   -0.21413E+03   -0.34495E+01 28778   0.604E+01    0.246E+01
DAV:   2    -0.211735050183E+03    0.23930E+01   -0.54425E+01 26341   0.129E+02    0.171E+01
DAV:   3    -0.209329010773E+03    0.24060E+01   -0.11848E+01 24051   0.497E+01    0.255E+00
DAV:   4    -0.209385220418E+03   -0.56210E-01   -0.67327E-01 22984   0.102E+01    0.225E+00
DAV:   5    -0.209389604104E+03   -0.43837E-02   -0.96086E-02 20026   0.424E+00    0.173E+00
DAV:   6    -0.209393100440E+03   -0.34963E-02   -0.35247E-02 25856   0.229E+00    0.514E-01
DAV:   7    -0.209388970061E+03    0.41304E-02   -0.19952E-02 23904   0.261E+00    0.173E-01
DAV:   8    -0.209389137199E+03   -0.16714E-03   -0.31582E-03 23256   0.554E-01    0.138E-01
DAV:   9    -0.209389104310E+03    0.32888E-04   -0.24920E-04 22824   0.264E-01    0.612E-02
DAV:  10    -0.209389069712E+03    0.34599E-04   -0.93222E-05 19480   0.151E-01    0.257E-02
DAV:  11    -0.209389049773E+03    0.19939E-04   -0.35794E-05 14016   0.138E-01    0.119E-02
DAV:  12    -0.209389050768E+03   -0.99550E-06   -0.73156E-06  9280   0.562E-02
   1 F= -.20938905E+03 E0= -.20938127E+03  d E =-.155683E-01
```

This is critic2's table, with the atoms in order of atomic number. Volumes are in bohr³, each of 0.14818 Å³. The last column has the valence electrons in each basin, and the columns cp, ncp and mult, which label the sites, aren't used. Nor are Pop and Lap, the sums of the whole density and its Laplacian, which the cusps spoil.

```
* Integrated atomic properties
# Integrable properties 1 to 4
# Id   cp   ncp   Name  Z   mult     Volume            Pop             Lap          electrons
  1    1    1      Si   14  --   9.97766757E+01  1.42041705E+01  9.87952938E-02  4.16645695E+00
  2    2    2      Si   14  --   1.01538640E+02  1.40264678E+01  3.85455080E-01  4.11479517E+00
  3    3    2      Si   14  --   1.01538640E+02  1.40264678E+01  3.85455080E-01  4.11479517E+00
  4    4    1      Si   14  --   9.97766757E+01  1.42041705E+01  9.87952937E-02  4.16645695E+00
  5    5    3      Cu   29  --   8.32101782E+01  3.07058530E+01  4.98035729E-01  1.11998001E+01
  6    6    4      Cu   29  --   7.88760734E+01  2.96748754E+01 -5.81745339E-01  1.10978006E+01
  7    7    3      Cu   29  --   8.32101782E+01  3.07058530E+01  4.98035729E-01  1.11998001E+01
  8    8    5      Cu   29  --   8.26967852E+01  2.94739729E+01 -3.64581125E-01  1.11738961E+01
  9    9    5      Cu   29  --   8.26967852E+01  2.94739729E+01 -3.64581125E-01  1.11738961E+01
  10   10   5      Cu   29  --   8.26967852E+01  2.94739729E+01 -3.64581125E-01  1.11738961E+01
  11   11   3      Cu   29  --   8.32101782E+01  3.07058530E+01  4.98035729E-01  1.11998001E+01
  12   12   5      Cu   29  --   8.26967852E+01  2.94739729E+01 -3.64581125E-01  1.11738961E+01
  13   13   3      Cu   29  --   8.32101782E+01  3.07058530E+01  4.98035729E-01  1.11998001E+01
  14   14   4      Cu   29  --   7.88760734E+01  2.96748754E+01 -5.81745339E-01  1.10978006E+01
  15   15   6      Zn   30  --   8.28763552E+01  2.93957650E+01  4.71726632E-01  1.16320632E+01
  16   16   7      Zn   30  --   8.29553834E+01  3.77127766E+01 -3.36553241E-01  1.16570009E+01
  17   17   6      Zn   30  --   8.28763552E+01  2.93957650E+01  4.71726633E-01  1.16320632E+01
  18   18   7      Zn   30  --   8.29553834E+01  3.77127766E+01 -3.36553240E-01  1.16570009E+01
  19   19   8      Zn   30  --   8.02820166E+01  2.92283512E+01  8.07238585E-02  1.17887224E+01
  20   20   9      Zn   30  --   8.20066797E+01  2.95692626E+01 -3.85311494E-01  1.17957705E+01
  21   21   8      Zn   30  --   8.02820166E+01  2.92283512E+01  8.07238585E-02  1.17887224E+01
  22   22   9      Zn   30  --   8.20066797E+01  2.95692626E+01 -3.85311492E-01  1.17957705E+01
------------------------------------------------------------------------------------------------
  Sum                            1.88025150E+03  6.08342642E+02 -3.10093062E-11  2.22000004E+02
```

critic2 took 3.9 s, reading the grids included, with 16 threads (AMD EPYC).

The basins hold 222.000 of the cell's 222 valence electrons, and fill 278.62 of its 278.62 Å³. An atom's charge is the valence count that the calculation gives it, less the electrons N in its basin. Its radius is that of a sphere of the basin's volume.

| Site | Atoms | Fractional position | Valence | N | Charge (e) | Volume (Å³) | Radius (Å) |
| --- | --- | --- | --- | --- | --- | --- | --- |
| Zn1 | 2 | 0.500 0.820 0.622 | 12 | 11.632 | +0.368 | 12.28 | 1.43 |
| Zn2 | 2 | 0.000 0.209 0.646 | 12 | 11.657 | +0.343 | 12.29 | 1.43 |
| Zn3 | 2 | 0.500 0.277 0.991 | 12 | 11.789 | +0.211 | 11.90 | 1.42 |
| Zn4 | 2 | 0.000 0.724 0.008 | 12 | 11.796 | +0.204 | 12.15 | 1.43 |
| Si1 | 2 | 0.500 0.756 0.327 | 4 | 4.167 | -0.167 | 14.79 | 1.52 |
| Si2 | 2 | 0.000 0.227 0.344 | 4 | 4.115 | -0.115 | 15.05 | 1.53 |
| Cu1 | 4 | 0.748 0.480 0.200 | 11 | 11.200 | -0.200 | 12.33 | 1.43 |
| Cu2 | 2 | 0.254 0.500 0.500 | 11 | 11.098 | -0.098 | 11.69 | 1.41 |
| Cu3 | 4 | 0.252 0.987 0.840 | 11 | 11.174 | -0.174 | 12.25 | 1.43 |

For an error bar the charges were found again in r²SCAN with lighter settings: 500 eV, a 4×4×3 mesh, a grid of 80×90×120 points and no rVV10.

```
* Integrated atomic properties
# Integrable properties 1 to 4
# Id   cp   ncp   Name  Z   mult     Volume            Pop             Lap          electrons
  1    1    1      Si   14  --   1.00544308E+02  1.45794954E+01  1.18200467E+00  4.19682502E+00
  2    2    2      Si   14  --   1.02162196E+02  1.39955089E+01 -9.06450016E-01  4.14279697E+00
  3    3    2      Si   14  --   1.02162196E+02  1.39955089E+01 -9.06450017E-01  4.14279697E+00
  4    4    1      Si   14  --   1.00544308E+02  1.45794954E+01  1.18200467E+00  4.19682502E+00
  5    5    3      Cu   29  --   8.32207567E+01  3.33873070E+01  4.19878609E-01  1.11966318E+01
  6    6    4      Cu   29  --   7.84507083E+01  3.06321491E+01  3.25487591E-01  1.10813251E+01
  7    7    3      Cu   29  --   8.32207567E+01  3.33873070E+01  4.19878610E-01  1.11966318E+01
  8    8    5      Cu   29  --   8.25891820E+01  2.97932404E+01 -1.07252961E-01  1.11666458E+01
  9    9    5      Cu   29  --   8.25891820E+01  2.97932404E+01 -1.07252961E-01  1.11666458E+01
  10   10   5      Cu   29  --   8.25891820E+01  2.97932404E+01 -1.07252961E-01  1.11666458E+01
  11   11   3      Cu   29  --   8.32207567E+01  3.33873070E+01  4.19878610E-01  1.11966318E+01
  12   12   5      Cu   29  --   8.25891820E+01  2.97932404E+01 -1.07252961E-01  1.11666458E+01
  13   13   3      Cu   29  --   8.32207567E+01  3.33873070E+01  4.19878610E-01  1.11966318E+01
  14   14   4      Cu   29  --   7.84507083E+01  3.06321491E+01  3.25487591E-01  1.10813251E+01
  15   15   6      Zn   30  --   8.25373988E+01  2.90285642E+01  4.44211604E-01  1.16208493E+01
  16   16   7      Zn   30  --   8.27311063E+01  2.88042017E+01 -1.41682134E+00  1.16485090E+01
  17   17   6      Zn   30  --   8.25373988E+01  2.90285642E+01  4.44211603E-01  1.16208493E+01
  18   18   7      Zn   30  --   8.27311063E+01  2.88042017E+01 -1.41682134E+00  1.16485090E+01
  19   19   8      Zn   30  --   8.01832648E+01  4.12153307E+01 -1.98153346E+00  1.17881348E+01
  20   20   9      Zn   30  --   8.18968905E+01  3.94407582E+01  1.72784966E+00  1.17950018E+01
  21   21   8      Zn   30  --   8.01832648E+01  4.12153307E+01 -1.98153346E+00  1.17881348E+01
  22   22   9      Zn   30  --   8.18968905E+01  3.94407582E+01  1.72784966E+00  1.17950018E+01
------------------------------------------------------------------------------------------------
  Sum                            1.88025150E+03  6.48114206E+02 -4.29620783E-11  2.21999995E+02
```

critic2 took 2.9 s, reading the grids included, with 16 threads (Intel(R) Xeon(R) Processor @ 2.80GHz).

The error bar is the size of the change in each element's mean. It covers the settings, but neither the functional nor the choice of how to divide space.

| Element | First run (e) | Lighter settings (e) | ± |
| --- | --- | --- | --- |
| Zn | +0.282 | +0.287 | 0.005 |
| Si | -0.141 | -0.170 | 0.029 |
| Cu | -0.169 | -0.162 | 0.007 |

Hirshfeld's rule divides space otherwise. It shares the density at each point among the atoms in proportion to their free, neutral densities, and usually gives smaller charges. Here it was applied to the smooth valence density of the first run.

```
* Integrated atomic properties
# Integrable properties 1 to 4
# Id   cp   ncp   Name  Z   mult     Volume            Pop             Lap          electrons
  1    1    1      Si   14  --   9.79429826E+01  1.42394625E+01  2.58764838E+00  4.20931330E+00
  2    2    2      Si   14  --   1.00088183E+02  1.41076121E+01  2.56545299E+00  4.20254463E+00
  3    3    2      Si   14  --   1.00088183E+02  1.41076121E+01  2.56545299E+00  4.20254463E+00
  4    4    1      Si   14  --   9.79429826E+01  1.42394625E+01  2.58764838E+00  4.20931330E+00
  5    5    3      Cu   29  --   7.79811094E+01  3.04682079E+01 -9.89019929E-01  1.09671223E+01
  6    6    4      Cu   29  --   7.61985172E+01  2.95098091E+01 -1.20323201E+00  1.09362436E+01
  7    7    3      Cu   29  --   7.79811094E+01  3.04682079E+01 -9.89019929E-01  1.09671223E+01
  8    8    5      Cu   29  --   7.81600545E+01  2.92637827E+01 -8.79882007E-01  1.09700171E+01
  9    9    5      Cu   29  --   7.81600545E+01  2.92637827E+01 -8.79882007E-01  1.09700171E+01
  10   10   5      Cu   29  --   7.81600545E+01  2.92637827E+01 -8.79882007E-01  1.09700171E+01
  11   11   3      Cu   29  --   7.79811094E+01  3.04682079E+01 -9.89019929E-01  1.09671223E+01
  12   12   5      Cu   29  --   7.81600545E+01  2.92637827E+01 -8.79882007E-01  1.09700171E+01
  13   13   3      Cu   29  --   7.79811094E+01  3.04682079E+01 -9.89019929E-01  1.09671223E+01
  14   14   4      Cu   29  --   7.61985172E+01  2.95098091E+01 -1.20323201E+00  1.09362436E+01
  15   15   6      Zn   30  --   9.06367799E+01  2.96716668E+01 -3.40270621E-01  1.18969810E+01
  16   16   7      Zn   30  --   9.04328112E+01  3.79756733E+01 -4.45271937E-01  1.19090713E+01
  17   17   6      Zn   30  --   9.06367799E+01  2.96716668E+01 -3.40270621E-01  1.18969810E+01
  18   18   7      Zn   30  --   9.04328112E+01  3.79756733E+01 -4.45271937E-01  1.19090713E+01
  19   19   8      Zn   30  --   8.56111601E+01  2.94366103E+01  2.59564040E-01  1.19872768E+01
  20   20   9      Zn   30  --   8.69329880E+01  2.97665057E+01  3.13913029E-01  1.19842928E+01
  21   21   8      Zn   30  --   8.56111601E+01  2.94366103E+01  2.59564040E-01  1.19872768E+01
  22   22   9      Zn   30  --   8.69329880E+01  2.97665057E+01  3.13913029E-01  1.19842928E+01
------------------------------------------------------------------------------------------------
  Sum                            1.88025150E+03  6.08342642E+02  3.36337069E-10  2.22000004E+02
```

critic2 took 15.4 s, reading the grids included, with 16 threads (AMD EPYC).

| Element | Valence | Mean N | Hirshfeld charge (e) | Bader charge (e) |
| --- | --- | --- | --- | --- |
| Zn | 12 | 11.944 | +0.056 | +0.282 |
| Si | 4 | 4.206 | -0.206 | -0.141 |
| Cu | 11 | 10.962 | +0.038 | -0.169 |

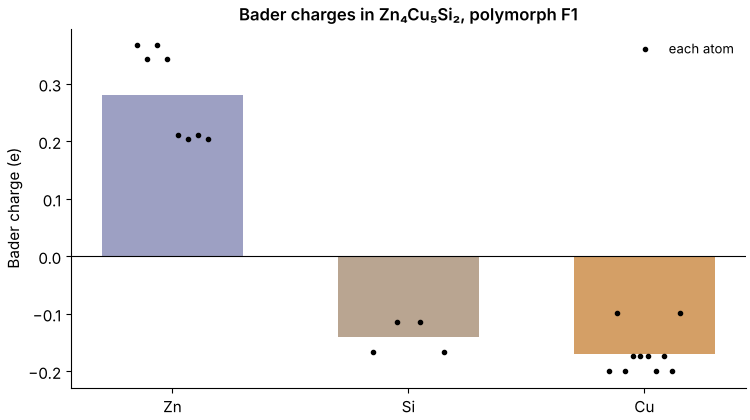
The Bader charge of each atom (dots) and each element's mean (bars).

Neighbours are pairs with no third atom in the sphere that they span, and within 1.2 times either atom's nearest distance, with each distance scaled by the two covalent radii. A contact with under a fifth of the density of the densest one between the same elements is left out, as is one whose line dips twice. Along each pair's straight line the density of all electrons was interpolated, and its least value found. That lies close to the bond critical point of an unbent bond. It is low where closed shells touch, and higher where electrons are shared. Its place divides the distance into two radii.

| Pair | Distance (Å) | In the cell | Least density (e/Å³) | First radius (Å) | Second radius (Å) |
| --- | --- | --- | --- | --- | --- |
| Cu1–Si2 | 2.385 | 4 | 0.408 | 1.22 | 1.17 |
| Cu1–Si1 | 2.389 | 4 | 0.407 | 1.22 | 1.17 |
| Cu3–Si2 | 2.454 | 4 | 0.366 | 1.23 | 1.23 |
| Cu3–Si1 | 2.490 | 4 | 0.348 | 1.25 | 1.25 |
| Cu2–Si1 | 2.510 | 4 | 0.341 | 1.23 | 1.28 |
| Cu2–Si2 | 2.513 | 4 | 0.338 | 1.23 | 1.28 |
| Zn1–Si1 | 2.514 | 2 | 0.357 | 1.21 | 1.31 |
| Zn1–Si1 | 2.544 | 2 | 0.343 | 1.22 | 1.32 |
| Zn2–Si2 | 2.544 | 2 | 0.343 | 1.22 | 1.32 |
| Zn2–Si2 | 2.582 | 2 | 0.324 | 1.24 | 1.34 |
| Zn3–Si1 | 2.725 | 2 | 0.258 | 1.28 | 1.44 |
| Zn1–Cu3 | 2.516 | 4 | 0.284 | 1.23 | 1.28 |
| Zn2–Cu3 | 2.528 | 4 | 0.279 | 1.26 | 1.26 |
| Zn3–Cu3 | 2.528 | 4 | 0.280 | 1.24 | 1.29 |
| Zn4–Cu3 | 2.533 | 4 | 0.274 | 1.24 | 1.29 |
| Zn3–Cu3 | 2.538 | 4 | 0.273 | 1.24 | 1.29 |
| Zn1–Cu2 | 2.541 | 4 | 0.274 | 1.25 | 1.30 |
| Zn2–Cu2 | 2.543 | 4 | 0.272 | 1.25 | 1.30 |
| Zn3–Cu1 | 2.552 | 4 | 0.272 | 1.28 | 1.28 |
| Zn4–Cu3 | 2.554 | 4 | 0.267 | 1.25 | 1.30 |
| Zn4–Cu1 | 2.560 | 4 | 0.266 | 1.25 | 1.31 |
| Zn3–Cu1 | 2.567 | 4 | 0.264 | 1.26 | 1.31 |
| Zn4–Cu1 | 2.589 | 4 | 0.254 | 1.29 | 1.29 |
| Zn2–Cu1 | 2.648 | 4 | 0.231 | 1.30 | 1.35 |
| Zn1–Cu1 | 2.701 | 4 | 0.213 | 1.32 | 1.38 |
| Zn3–Zn3 | 2.610 | 1 | 0.259 | 1.30 | 1.30 |
| Zn4–Zn4 | 2.619 | 1 | 0.257 | 1.31 | 1.31 |
| Zn3–Zn4 | 2.793 | 4 | 0.211 | 1.40 | 1.40 |
| Cu1–Cu2 | 2.568 | 4 | 0.282 | 1.28 | 1.28 |
| Cu1–Cu3 | 2.745 | 4 | 0.230 | 1.37 | 1.37 |
| Cu3–Cu3 | 2.745 | 2 | 0.230 | 1.37 | 1.37 |
| Cu2–Cu2 | 2.750 | 1 | 0.212 | 1.38 | 1.38 |
| Cu3–Cu3 | 2.767 | 2 | 0.216 | 1.38 | 1.38 |
| Cu1–Cu1 | 2.770 | 2 | 0.224 | 1.39 | 1.39 |
| Cu1–Cu1 | 2.816 | 2 | 0.216 | 1.41 | 1.41 |
| Cu3–Cu3 | 2.818 | 2 | 0.207 | 1.41 | 1.41 |
| Cu2–Cu2 | 2.835 | 1 | 0.193 | 1.42 | 1.42 |
| Cu1–Cu3 | 3.131 | 4 | 0.171 | 1.57 | 1.57 |

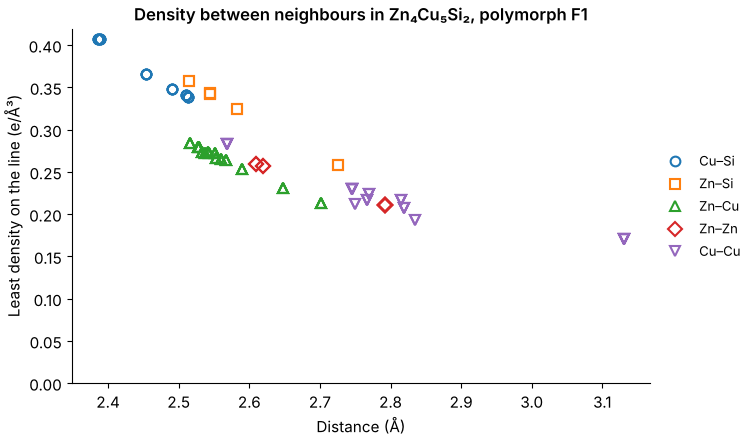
The least electron density on the straight line between each pair of neighbours, against their distance.

This is the density in e/Å³ along the densest contact of each pair of elements, against the share of the way from the first atom to the second.

| Share | Cu–Si, 2.39 Å | Zn–Si, 2.51 Å | Zn–Cu, 2.52 Å | Zn–Zn, 2.61 Å | Cu–Cu, 2.57 Å |
| --- | --- | --- | --- | --- | --- |
| 0.15 | 25.3 | 23 | 22.9 | 20.3 | 20.9 |
| 0.20 | 9.62 | 7.58 | 7.55 | 6.41 | 7.19 |
| 0.25 | 3.58 | 2.61 | 2.6 | 2.17 | 2.55 |
| 0.30 | 1.52 | 1.09 | 1.07 | 0.904 | 1.07 |
| 0.35 | 0.802 | 0.592 | 0.558 | 0.489 | 0.566 |
| 0.40 | 0.537 | 0.423 | 0.372 | 0.336 | 0.373 |
| 0.45 | 0.435 | 0.365 | 0.299 | 0.275 | 0.3 |
| 0.50 | 0.408 | 0.359 | 0.284 | 0.259 | 0.282 |
| 0.55 | 0.412 | 0.377 | 0.308 | 0.275 | 0.299 |
| 0.60 | 0.431 | 0.409 | 0.393 | 0.336 | 0.369 |
| 0.65 | 0.461 | 0.449 | 0.61 | 0.489 | 0.561 |
| 0.70 | 0.533 | 0.507 | 1.17 | 0.904 | 1.06 |
| 0.75 | 0.862 | 0.725 | 2.8 | 2.17 | 2.53 |
| 0.80 | 2.5 | 1.91 | 7.79 | 6.41 | 7.15 |
| 0.85 | 9.87 | 7.87 | 22 | 20.3 | 20.8 |

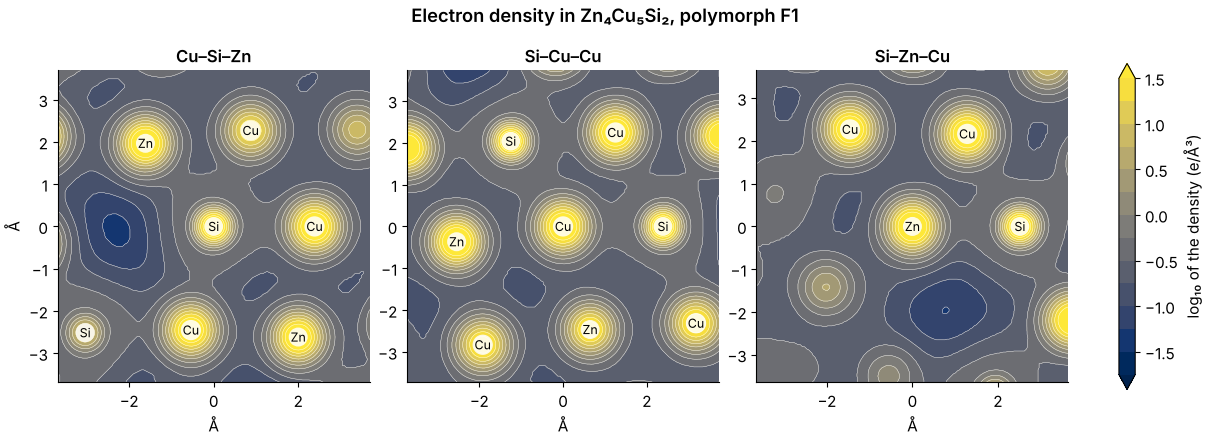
The density of all electrons in planes through Cu–Si–Zn, Si–Cu–Cu and Si–Zn–Cu, with contours a quarter of a decade apart. Atoms within 0.35 Å of a plane are labelled.

The electron localisation function, ELF, is near 1 where electrons pair, 0.5 in a uniform gas, and near 0 between closed shells. It was found from the smooth valence orbitals on a grid of 36×36×54 points, so it is only qualitative near a nucleus, and means nothing inside the cores. These are its values along the same lines.

| Share | Cu–Si | Zn–Si | Zn–Cu | Zn–Zn | Cu–Cu |
| --- | --- | --- | --- | --- | --- |
| 0.25 | 0.16 | 0.13 | 0.13 | 0.15 | 0.19 |
| 0.30 | 0.22 | 0.20 | 0.20 | 0.21 | 0.21 |
| 0.35 | 0.22 | 0.23 | 0.21 | 0.21 | 0.19 |
| 0.40 | 0.24 | 0.26 | 0.20 | 0.21 | 0.19 |
| 0.45 | 0.36 | 0.39 | 0.22 | 0.27 | 0.24 |
| 0.50 | 0.52 | 0.59 | 0.26 | 0.32 | 0.26 |
| 0.55 | 0.64 | 0.72 | 0.24 | 0.27 | 0.23 |
| 0.60 | 0.70 | 0.78 | 0.19 | 0.21 | 0.19 |
| 0.65 | 0.70 | 0.78 | 0.20 | 0.21 | 0.18 |
| 0.70 | 0.64 | 0.74 | 0.22 | 0.21 | 0.21 |
| 0.75 | 0.51 | 0.63 | 0.18 | 0.15 | 0.18 |

| Pair | Mean ELF where the density is least |
| --- | --- |
| Cu–Si | 0.49 |
| Zn–Si | 0.48 |
| Zn–Cu | 0.26 |
| Zn–Zn | 0.32 |
| Cu–Cu | 0.25 |

Only the outer shell of Si counts in this ELF, which raises it beside that element even where a bond is ionic. A high value there doesn't show covalent bonding.

Its maxima above 0.6 that lie over 0.45 Å from every nucleus mark bonding pairs, lone pairs, or the closed outer shell of an anion or a cation. One this close to a heavy atom can lie inside its core. In a void with almost no density the function is unreliable. This is the highest beside each site.

| Nearest site | ELF | Fractional position | Distance (Å) | Next nearest | Its distance (Å) |
| --- | --- | --- | --- | --- | --- |
| Si2 | 0.80 | 0.000 0.222 0.444 | 0.85 | Zn2 | 1.73 |
| Si1 | 0.78 | 0.500 0.917 0.333 | 0.94 | Zn1 | 1.59 |

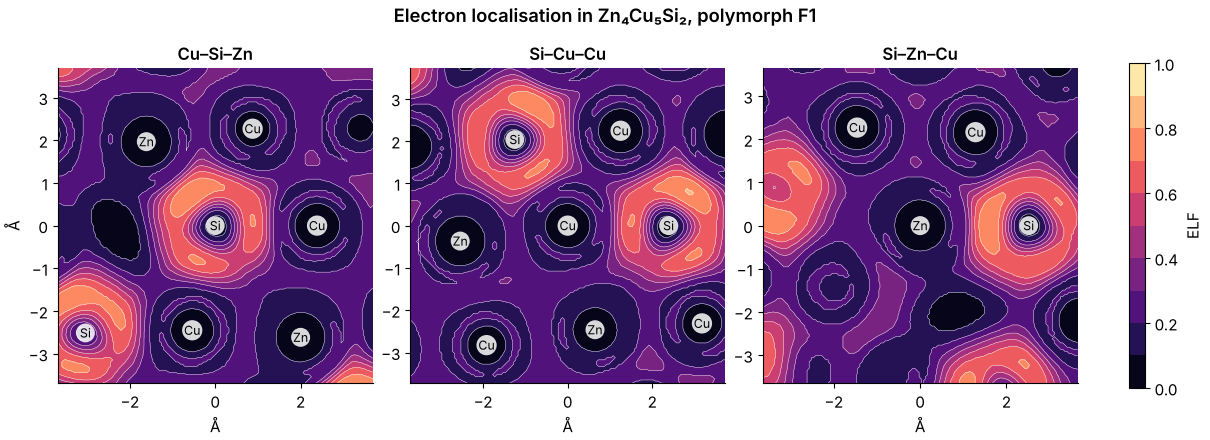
The electron localisation function of the valence electrons in planes through Cu–Si–Zn, Si–Cu–Cu and Si–Zn–Cu. Atoms within 0.35 Å of a plane are labelled, and values inside their cores mean nothing. Any specks or ragged edges where the density is low are numerical noise.

VASP averages an electron's electrostatic energy in the smooth density over a small sphere round each nucleus. Between atoms of one element, a lower energy tends to bind the core electrons more tightly. It isn't a core level, which also feels exchange and correlation, and the true shape of the atom's own shells inside its sphere. So calculated core levels can split by more or less. These are VASP's values in eV, with the atoms in order of atomic number.

```
 average (electrostatic) potential at core
       1 -85.4217       2 -85.3944       3 -85.3944       4 -85.4217       5 -58.4920
       6 -58.6390       7 -58.4920       8 -58.4312       9 -58.4312      10 -58.4312
      11 -58.4920      12 -58.4312      13 -58.4920      14 -58.6390      15 -67.4178
      16 -67.3683      17 -67.4178      18 -67.3683      19 -67.2438      20 -67.2080
      21 -67.2438      22 -67.2080
```

| Site | Energy at the core (eV) | Below the element's mean (eV) | Madelung potential of the Bader charges (V) |
| --- | --- | --- | --- |
| Zn1 | -67.418 | +0.11 | -2.89 |
| Zn2 | -67.368 | +0.06 | -2.77 |
| Zn3 | -67.244 | -0.07 | -2.38 |
| Zn4 | -67.208 | -0.10 | -2.18 |
| Si1 | -85.422 | +0.01 | +1.46 |
| Si2 | -85.394 | -0.01 | +1.02 |
| Cu1 | -58.492 | -0.01 | +1.40 |
| Cu2 | -58.639 | +0.14 | +0.95 |
| Cu3 | -58.431 | -0.07 | +1.53 |

The Madelung potentials are Ewald sums over point charges at the other nuclei. A higher one binds electrons more tightly, but it leaves out the atom's own charge and the shapes of its neighbours, so it need not follow small shifts. Their energy, E = ½ Σ qV, is -0.20 eV per atom with the Bader charges.
